# Band edges against the vacuum: TiXeO3, polymorph S7

The nominal charges in TiXeO3 are Ti +4, Xe +2 and O -2.

## Set-up

The slabs are cut from polymorph S7, as DFT relaxed it. All the spins start parallel. No other order or filling of the orbitals was tried in the slabs. No U is applied. The slabs are those of the surface energies, with the same indices.

A crystal's levels have no zero of their own, so a slab ties them to the vacuum. A thin slab's own levels are moved by its faces and by confinement, so the crystal's edges are carried into it instead, by the potential at the cores of the atoms in its middle. The ionisation energy runs from the valence top to the vacuum, and the electron affinity from the conduction bottom. Both depend on the face, through its dipole.

## The crystal

In r²SCAN+rVV10 on a 3×3×1 mesh, VASP printed the potential at each atom's core, and the levels at the k-points of the two edges:

```
 average (electrostatic) potential at core
       1-126.5572       2-124.4439       3-124.6778       4-124.6806       5-126.5599
       6-124.4450       7-126.5502       8-124.4455       9-124.6801      10-124.6788
      11-126.5508      12-124.4446      13-126.5574      14-124.4468      15-124.6816
      16-124.6802      17-126.5195      18-124.4469      19-126.5441      20-124.4491
      21-124.6811      22-124.6842      23-126.6023      24-124.4489      25-126.5145
      26-124.4481      27-124.6843      28-124.6824      29-126.5417      30-124.4484
      31-126.6032      32-124.4473      33-124.6802      34-124.6802      35-126.5484
      36-124.4470      37-110.6719      38-110.6699      39-110.6688      40-110.6704
      41-110.6689      42-110.6699      43-110.6726      44-110.6694      45-110.6687
      46-110.6707      47-110.6702      48-110.6716      49 -60.3167      50 -60.3144
      51 -60.3169      52 -60.3261      53 -60.3165      54 -60.3083      55 -60.2967
      56 -60.3138      57 -60.3218      58 -60.3132      59 -60.3339      60 -60.3255

 spin component 1
 k-point     1 :       0.0000    0.0000    0.0000
  band No.  band energies     occupation 
    232      -1.1557      1.00000
    233      -1.1380      1.00000
    234      -1.1066      1.00000
    235       1.1399      0.00000
    236       1.3474      0.00000
    237       1.3481      0.00000
```

The highest filled level is −1.107 eV and the lowest empty one 1.140, on the crystal's own zero. The band structure of this state, which has more k-points and is given with its DFT results, found its top 0.000 eV above the mesh's, so at −1.107 eV, and a gap of 2.232.

## The (100) face

The slab has 120 atoms in 2 repeats of the crystal, and as cut is 15.5 Å thick. No thicker one was run in DFT.

This is VASP's electrostatic energy of an electron, averaged over planes, on the slab's own zero. Each pair is a height above the slab's middle in Å and the energy in eV.

```
−14.61 2.821; −14.11 2.821; −13.61 2.821; −13.11 2.821; −12.61 2.821; −12.11 2.821; −11.61 2.821; −11.11 2.821; −10.61 2.821; −10.11 2.821; −9.61 2.820; −9.11 2.819; −8.61 2.808; −8.11 2.730; −7.61 2.100; −7.11 1.403; −6.61 0.715; −6.11 −2.033; −5.61 −4.058; −5.11 −0.715; −4.61 −0.912; −4.11 −5.059; −3.61 −6.397; −3.11 −1.556; −2.61 −0.748; −2.11 −4.026; −1.61 −3.518; −1.11 −0.607; −0.61 −2.690; −0.11 −6.226; 0.39 −2.992; 0.89 −1.718; 1.39 −2.188; 1.89 −4.644; 2.39 −1.235; 2.89 −1.566; 3.39 −5.889; 3.89 −4.527; 4.39 −0.800; 4.89 −1.088; 5.39 −4.592; 5.89 −3.235; 6.39 −0.634; 6.89 −2.794; 7.39 −5.220; 7.89 −1.620; 8.39 1.305; 8.89 2.434; 9.39 2.797; 9.89 2.870; 10.39 2.885; 10.89 2.888; 11.39 2.888; 11.89 2.889; 12.39 2.889; 12.89 2.889; 13.39 2.889; 13.89 2.889; 14.39 2.889
```

The vacuum level, read 1.5 Å from the cell's edge, is 2.820 eV below the slab and 2.889 above it. It changes by 0.000 eV over the next 0.7 Å inward.

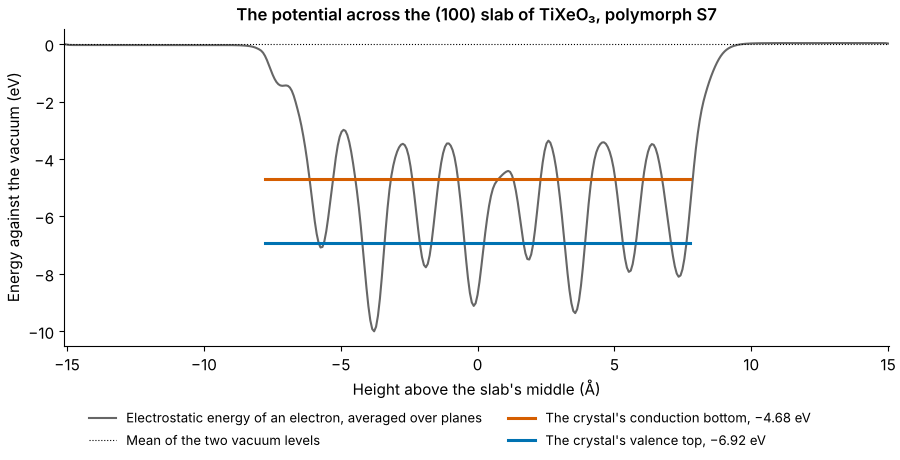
The potential across the (100) slab in r²SCAN+rVV10, with the crystal's band edges placed on it.

VASP printed the potential at each atom's core, and the levels at the k-points of the slab's highest filled one and its lowest empty one:

```
 average (electrostatic) potential at core
       1-129.6614       2-129.6623       3-129.6787       4-127.0897       5-127.0874
       6-127.0805       7-127.1224       8-127.1258       9-127.1238      10-129.6758
      11-129.6233      12-129.6288      13-127.3061      14-127.3052      15-127.3021
      16-129.5956      17-129.5956      18-128.0026      19-128.0067      20-128.0123
      21-129.5916      22-129.5924      23-127.4220      24-127.4371      25-127.4364
      26-127.4721      27-127.4663      28-127.4690      29-129.6004      30-129.5732
      31-129.6003      32-127.3342      33-127.3277      34-127.3331      35-127.6214
      36-127.6164      37-127.6243      38-129.5814      39-129.6073      40-127.6422
      41-127.6341      42-127.6427      43-127.3468      44-127.3444      45-127.3389
      46-129.6125      47-129.5629      48-129.5551      49-127.3023      50-127.3019
      51-127.3008      52-129.5512      53-129.5502      54-127.3579      55-127.3480
      56-127.3704      57-129.5614      58-129.5567      59-127.9006      60-127.9074
      61-127.9249      62-127.2040      63-127.2189      64-127.2319      65-129.5801
      66-129.5837      67-127.0417      68-127.0323      69-127.0454      70-127.0098
      71-126.9765      72-127.0496      73-113.6480      74-113.6486      75-113.6623
      76-113.3064      77-113.2995      78-113.2956      79-113.7348      80-113.7287
      81-113.7265      82-113.5466      83-113.5496      84-113.5436      85-113.5632
      86-113.5568      87-113.5548      88-113.5821      89-113.5846      90-113.5868
      91-113.2135      92-113.2256      93-113.2476      94-113.5587      95-113.5751
      96-113.5520      97 -63.4022      98 -63.4248      99 -63.4150     100 -63.3451
     101 -63.5053     102 -63.4772     103 -63.2727     104 -63.2688     105 -63.3397
     106 -63.3305     107 -63.3450     108 -63.3427     109 -63.2991     110 -63.2947
     111 -63.3272     112 -63.3679     113 -63.2488     114 -63.2487     115 -63.3802
     116 -63.4111     117 -63.3566     118 -63.3910     119 -63.3528     120 -63.3705

 spin component 1
 k-point     1 :       0.0000    0.0000    0.0000
  band No.  band energies     occupation 
    466      -4.1558      1.00000
    467      -4.1487      1.00000
    468      -4.1092      1.00000
    469      -1.7197      0.00000
    470      -1.6050      0.00000
    471      -1.6031      0.00000

 spin component 2
 k-point     2 :       0.5000    0.0000    0.0000
  band No.  band energies     occupation 
    442      -4.8855      1.00000
    443      -4.8696      1.00000
    444      -4.8600      1.00000
    445      -1.7227      0.00000
    446      -1.6554      0.00000
    447      -1.6511      0.00000
```

The potential at each atom's core, in eV, is compared with that at the same site of the crystal. The atoms marked as inner give the shift between the two zeros, and the others show how far the face's influence reaches.

| Atom | Height (Å) | In the slab | In the crystal | Shift | Inner |
| --- | --- | --- | --- | --- | --- |
| O 1 | −7.29 | −129.661 | −126.551 | −3.111 |  |
| O 2 | −7.29 | −129.662 | −126.557 | −3.105 |  |
| O 3 | −6.39 | −129.679 | −126.602 | −3.076 |  |
| Xe 97 | −6.10 | −63.402 | −60.314 | −3.088 |  |
| Xe 98 | −6.04 | −63.425 | −60.326 | −3.099 |  |
| O 9 | −5.90 | −127.124 | −124.445 | −2.679 |  |
| O 7 | −5.90 | −127.122 | −124.447 | −2.675 |  |
| O 8 | −5.90 | −127.126 | −124.448 | −2.677 |  |
| O 10 | −5.69 | −129.676 | −126.603 | −3.073 |  |
| O 5 | −5.61 | −127.087 | −124.682 | −2.405 |  |
| O 4 | −5.61 | −127.090 | −124.680 | −2.409 |  |
| O 6 | −5.61 | −127.081 | −124.681 | −2.400 |  |
| Ti 74 | −5.53 | −113.649 | −110.669 | −2.980 |  |
| Ti 73 | −5.53 | −113.648 | −110.669 | −2.979 |  |
| Ti 75 | −5.53 | −113.662 | −110.672 | −2.990 |  |
| O 16 | −4.47 | −129.596 | −126.519 | −3.076 |  |
| O 11 | −4.25 | −129.623 | −126.560 | −3.063 |  |
| Xe 99 | −3.96 | −63.415 | −60.317 | −3.098 |  |
| Ti 76 | −3.86 | −113.306 | −110.670 | −2.636 |  |
| Ti 77 | −3.85 | −113.299 | −110.670 | −2.630 |  |
| Ti 78 | −3.85 | −113.296 | −110.669 | −2.626 |  |
| O 17 | −3.84 | −129.596 | −126.514 | −3.081 |  |
| O 13 | −3.82 | −127.306 | −124.445 | −2.861 |  |
| O 14 | −3.81 | −127.305 | −124.449 | −2.856 |  |
| O 15 | −3.81 | −127.302 | −124.447 | −2.855 |  |
| O 19 | −3.73 | −128.007 | −124.681 | −3.326 |  |
| O 18 | −3.73 | −128.003 | −124.680 | −3.323 |  |
| O 20 | −3.73 | −128.012 | −124.680 | −3.332 |  |
| Xe 101 | −3.65 | −63.505 | −60.316 | −3.189 |  |
| Xe 100 | −3.63 | −63.345 | −60.308 | −3.037 |  |
| O 12 | −3.62 | −129.629 | −126.557 | −3.071 |  |
| Xe 102 | −3.57 | −63.477 | −60.317 | −3.160 |  |
| Xe 103 | −2.29 | −63.273 | −60.313 | −2.959 | yes |
| Xe 104 | −2.28 | −63.269 | −60.314 | −2.955 | yes |
| O 21 | −2.14 | −129.592 | −126.542 | −3.050 | yes |
| O 22 | −2.06 | −129.592 | −126.544 | −3.048 | yes |
| O 23 | −1.93 | −127.422 | −124.679 | −2.743 | yes |
| O 24 | −1.93 | −127.437 | −124.684 | −2.753 | yes |
| O 25 | −1.93 | −127.436 | −124.680 | −2.756 | yes |
| Ti 79 | −1.81 | −113.735 | −110.673 | −3.062 | yes |
| Ti 80 | −1.81 | −113.729 | −110.670 | −3.059 | yes |
| Ti 81 | −1.81 | −113.727 | −110.669 | −3.058 | yes |
| O 26 | −1.73 | −127.472 | −124.449 | −3.023 | yes |
| O 27 | −1.72 | −127.466 | −124.445 | −3.022 | yes |
| O 28 | −1.71 | −127.469 | −124.447 | −3.022 | yes |
| O 29 | −0.98 | −129.600 | −126.550 | −3.050 | yes |
| Xe 105 | −0.49 | −63.340 | −60.297 | −3.043 | yes |
| O 30 | −0.37 | −129.573 | −126.551 | −3.022 | yes |
| O 31 | −0.34 | −129.600 | −126.548 | −3.052 | yes |
| O 32 | −0.22 | −127.334 | −124.447 | −2.887 | yes |
| O 33 | −0.21 | −127.328 | −124.444 | −2.884 | yes |
| O 34 | −0.20 | −127.333 | −124.448 | −2.885 | yes |
| Ti 82 | −0.13 | −113.547 | −110.670 | −2.877 | yes |
| Ti 83 | −0.13 | −113.550 | −110.672 | −2.878 | yes |
| Ti 84 | −0.13 | −113.544 | −110.671 | −2.873 | yes |
| O 35 | −0.01 | −127.621 | −124.682 | −2.940 | yes |
| O 36 | −0.01 | −127.616 | −124.678 | −2.939 | yes |
| O 37 | −0.01 | −127.624 | −124.684 | −2.940 | yes |
| Xe 106 | 0.02 | −63.331 | −60.325 | −3.005 | yes |
| Xe 107 | 0.36 | −63.345 | −60.334 | −3.011 | yes |
| Xe 108 | 0.37 | −63.343 | −60.322 | −3.021 | yes |
| O 38 | 0.70 | −129.581 | −126.557 | −3.024 | yes |
| O 39 | 1.05 | −129.607 | −126.602 | −3.005 | yes |
| Xe 109 | 1.41 | −63.299 | −60.314 | −2.985 | yes |
| Xe 110 | 1.43 | −63.295 | −60.326 | −2.969 | yes |
| O 40 | 1.76 | −127.642 | −124.680 | −2.962 | yes |
| O 41 | 1.76 | −127.634 | −124.682 | −2.952 | yes |
| O 42 | 1.76 | −127.643 | −124.681 | −2.962 | yes |
| Ti 85 | 1.89 | −113.563 | −110.669 | −2.894 | yes |
| Ti 86 | 1.89 | −113.557 | −110.669 | −2.888 | yes |
| Ti 87 | 1.89 | −113.555 | −110.672 | −2.883 | yes |
| O 43 | 1.96 | −127.347 | −124.447 | −2.900 | yes |
| O 44 | 1.97 | −127.344 | −124.448 | −2.896 | yes |
| O 45 | 1.98 | −127.339 | −124.445 | −2.894 | yes |
| O 46 | 2.04 | −129.613 | −126.603 | −3.009 | yes |
| O 47 | 3.09 | −129.563 | −126.560 | −3.003 |  |
| O 52 | 3.13 | −129.551 | −126.519 | −3.032 |  |
| Xe 112 | 3.33 | −63.368 | −60.308 | −3.060 |  |
| Xe 111 | 3.35 | −63.327 | −60.317 | −3.011 |  |
| O 50 | 3.45 | −127.302 | −124.449 | −2.853 |  |
| O 49 | 3.46 | −127.302 | −124.445 | −2.857 |  |
| O 51 | 3.49 | −127.301 | −124.447 | −2.853 |  |
| Ti 88 | 3.54 | −113.582 | −110.670 | −2.912 |  |
| Ti 90 | 3.54 | −113.587 | −110.669 | −2.917 |  |
| Ti 89 | 3.54 | −113.585 | −110.670 | −2.915 |  |
| O 53 | 3.57 | −129.550 | −126.514 | −3.036 |  |
| O 55 | 3.69 | −127.348 | −124.681 | −2.667 |  |
| O 56 | 3.69 | −127.370 | −124.680 | −2.690 |  |
| O 54 | 3.70 | −127.358 | −124.680 | −2.678 |  |
| O 48 | 3.73 | −129.555 | −126.557 | −2.998 |  |
| Xe 114 | 4.09 | −63.249 | −60.317 | −2.932 |  |
| Xe 113 | 4.21 | −63.249 | −60.316 | −2.932 |  |
| Xe 115 | 5.19 | −63.380 | −60.313 | −3.067 |  |
| O 58 | 5.21 | −129.557 | −126.544 | −3.013 |  |
| Xe 116 | 5.29 | −63.411 | −60.314 | −3.097 |  |
| O 59 | 5.47 | −127.901 | −124.679 | −3.222 |  |
| O 60 | 5.47 | −127.907 | −124.684 | −3.223 |  |
| O 61 | 5.48 | −127.925 | −124.680 | −3.245 |  |
| O 62 | 5.58 | −127.204 | −124.449 | −2.755 |  |
| O 63 | 5.61 | −127.219 | −124.445 | −2.774 |  |
| O 64 | 5.63 | −127.232 | −124.447 | −2.785 |  |
| Ti 92 | 5.63 | −113.226 | −110.670 | −2.555 |  |
| Ti 91 | 5.63 | −113.213 | −110.673 | −2.541 |  |
| Ti 93 | 5.64 | −113.248 | −110.669 | −2.579 |  |
| O 57 | 5.82 | −129.561 | −126.542 | −3.020 |  |
| Xe 117 | 6.85 | −63.357 | −60.297 | −3.060 |  |
| O 65 | 6.93 | −129.580 | −126.550 | −3.030 |  |
| Xe 118 | 7.03 | −63.391 | −60.325 | −3.066 |  |
| O 66 | 7.13 | −129.584 | −126.548 | −3.035 |  |
| Ti 95 | 7.27 | −113.575 | −110.672 | −2.904 |  |
| Ti 96 | 7.27 | −113.552 | −110.671 | −2.881 |  |
| Ti 94 | 7.27 | −113.559 | −110.670 | −2.889 |  |
| O 70 | 7.38 | −127.010 | −124.682 | −2.328 |  |
| O 71 | 7.38 | −126.977 | −124.678 | −2.299 |  |
| O 72 | 7.38 | −127.050 | −124.684 | −2.365 |  |
| O 69 | 7.59 | −127.045 | −124.448 | −2.597 |  |
| O 67 | 7.61 | −127.042 | −124.447 | −2.595 |  |
| O 68 | 7.64 | −127.032 | −124.444 | −2.588 |  |
| Xe 119 | 7.78 | −63.353 | −60.334 | −3.019 |  |
| Xe 120 | 7.91 | −63.370 | −60.322 | −3.049 |  |

The 43 inner atoms' mean shift is −2.954 eV, with a scatter of 0.083 about a slope that, if it went on, would drop 0.05 eV from the middle to a side.

So the crystal's valence top lies at −1.107 + (−2.954) = −4.061 eV on the slab's zero. The ionisation energy is 2.854 − (−4.061) = 6.915 eV, as the mean of 6.88 below and 6.95 above. The electron affinity is that less the gap, 6.915 − 2.232 = 4.683 eV.

To test the mesh, the slab's starting geometry is run on 2×1×1 and on 3×2×1. The cores' potentials and the planar averages, on each in turn:

```
 average (electrostatic) potential at core
       1-129.6696       2-129.6679       3-129.6291       4-127.0762       5-127.0828
       6-127.0778       7-127.2087       8-127.2017       9-127.2157      10-129.6208
      11-129.5717      12-129.6002      13-127.3189      14-127.3303      15-127.3332
      16-129.5731      17-129.5852      18-128.1111      19-128.1313      20-128.1104
      21-129.6029      22-129.6047      23-127.3681      24-127.3935      25-127.3723
      26-127.4567      27-127.4512      28-127.4517      29-129.6169      30-129.5832
      31-129.6172      32-127.2866      33-127.2813      34-127.2826      35-127.6004
      36-127.5960      37-127.5991      38-129.5915      39-129.6220      40-127.5716
      41-127.5865      42-127.5727      43-127.3442      44-127.3434      45-127.3418
      46-129.6246      47-129.5404      48-129.5479      49-127.2694      50-127.2717
      51-127.2752      52-129.5479      53-129.5369      54-127.2212      55-127.2451
      56-127.2500      57-129.5656      58-129.5602      59-127.8696      60-127.9145
      61-127.8921      62-127.1748      63-127.1847      64-127.1705      65-129.5396
      66-129.5445      67-127.0491      68-127.0060      69-127.0022      70-126.9495
      71-126.8855      72-126.9132      73-113.7705      74-113.7658      75-113.7690
      76-113.4290      77-113.3968      78-113.3957      79-113.7169      80-113.7079
      81-113.7058      82-113.5025      83-113.5000      84-113.5024      85-113.5718
      86-113.5782      87-113.5803      88-113.5176      89-113.5507      90-113.5638
      91-113.2500      92-113.2679      93-113.2493      94-113.6000      95-113.5741
      96-113.5855      97 -63.4013      98 -63.3857      99 -63.4411     100 -63.3844
     101 -63.4953     102 -63.4369     103 -63.2649     104 -63.2814     105 -63.3444
     106 -63.2997     107 -63.3523     108 -63.3405     109 -63.2862     110 -63.2737
     111 -63.3508     112 -63.3913     113 -63.2539     114 -63.2485     115 -63.4328
     116 -63.4353     117 -63.3363     118 -63.3619     119 -63.2829     120 -63.2998

−13.61 2.783; −12.11 2.782; −10.61 2.781; −9.11 2.780; −7.61 2.076; −6.11 −1.886; −4.61 −1.111; −3.11 −1.981; −1.61 −3.531; −0.11 −6.218; 1.39 −2.184; 2.89 −1.781; 4.39 −1.184; 5.89 −3.739; 7.39 −5.274; 8.89 2.579; 10.39 2.937; 11.89 2.937; 13.39 2.936

 average (electrostatic) potential at core
       1-129.6697       2-129.6680       3-129.6291       4-127.0764       5-127.0831
       6-127.0780       7-127.2090       8-127.2019       9-127.2159      10-129.6207
      11-129.5714      12-129.5999      13-127.3191      14-127.3305      15-127.3334
      16-129.5731      17-129.5850      18-128.1114      19-128.1316      20-128.1107
      21-129.6023      22-129.6042      23-127.3684      24-127.3939      25-127.3726
      26-127.4570      27-127.4515      28-127.4520      29-129.6165      30-129.5830
      31-129.6168      32-127.2869      33-127.2817      34-127.2830      35-127.6007
      36-127.5963      37-127.5995      38-129.5912      39-129.6217      40-127.5719
      41-127.5868      42-127.5730      43-127.3445      44-127.3436      45-127.3420
      46-129.6241      47-129.5400      48-129.5474      49-127.2697      50-127.2721
      51-127.2757      52-129.5478      53-129.5366      54-127.2216      55-127.2454
      56-127.2504      57-129.5652      58-129.5597      59-127.8700      60-127.9148
      61-127.8924      62-127.1750      63-127.1849      64-127.1706      65-129.5393
      66-129.5443      67-127.0495      68-127.0063      69-127.0026      70-126.9497
      71-126.8856      72-126.9133      73-113.7705      74-113.7658      75-113.7690
      76-113.4290      77-113.3968      78-113.3957      79-113.7170      80-113.7080
      81-113.7059      82-113.5027      83-113.5001      84-113.5025      85-113.5720
      86-113.5784      87-113.5805      88-113.5177      89-113.5508      90-113.5639
      91-113.2501      92-113.2679      93-113.2493      94-113.6002      95-113.5742
      96-113.5857      97 -63.4013      98 -63.3859      99 -63.4406     100 -63.3841
     101 -63.4954     102 -63.4370     103 -63.2650     104 -63.2816     105 -63.3439
     106 -63.2994     107 -63.3524     108 -63.3407     109 -63.2865     110 -63.2740
     111 -63.3504     112 -63.3908     113 -63.2539     114 -63.2485     115 -63.4330
     116 -63.4357     117 -63.3360     118 -63.3616     119 -63.2829     120 -63.2998

−13.61 2.783; −12.11 2.782; −10.61 2.781; −9.11 2.779; −7.61 2.075; −6.11 −1.886; −4.61 −1.111; −3.11 −1.981; −1.61 −3.531; −0.11 −6.218; 1.39 −2.184; 2.89 −1.781; 4.39 −1.184; 5.89 −3.739; 7.39 −5.274; 8.89 2.579; 10.39 2.938; 11.89 2.938; 13.39 2.936
```

The vacuum level less the inner cores' mean is 2.859 − (−113.013) = 115.872 eV on the first, and 2.859 − (−113.013) = 115.872 on the second.

At each point of the relaxation the driver returned the mean vacuum level and the held cores' mean potential, in eV.

| Point | Vacuum | Cores | Difference |
| --- | --- | --- | --- |
| 1 | 2.859 | −113.013 | 115.872 |
| 2 | 2.860 | −113.035 | 115.895 |
| 3 | 2.855 | −113.029 | 115.884 |
| 4 | 2.858 | −113.026 | 115.884 |
| 5 | 2.854 | −113.027 | 115.881 |

For both energies the error in eV is 0.083 for the inner cores' scatter, 0.054 for the field inside, 0.011 for the last step of the relaxation and 0.000 for the mesh, which combine as √(0.083² + 0.054² + 0.011² + 0.000²) = 0.100. The slab's highest filled level lies 0.05 eV below the crystal's valence top. Within the atoms' spheres it is 96% O p and 3% Xe p, with 42% on the 33% of the atoms that lie within 2.5 Å of the outermost. The slab's lowest empty level lies 0.11 eV above the crystal's conduction bottom. Within the atoms' spheres it is 94% Ti d and 2% O p, with 8% on the 33% of the atoms that lie within 2.5 Å of the outermost.

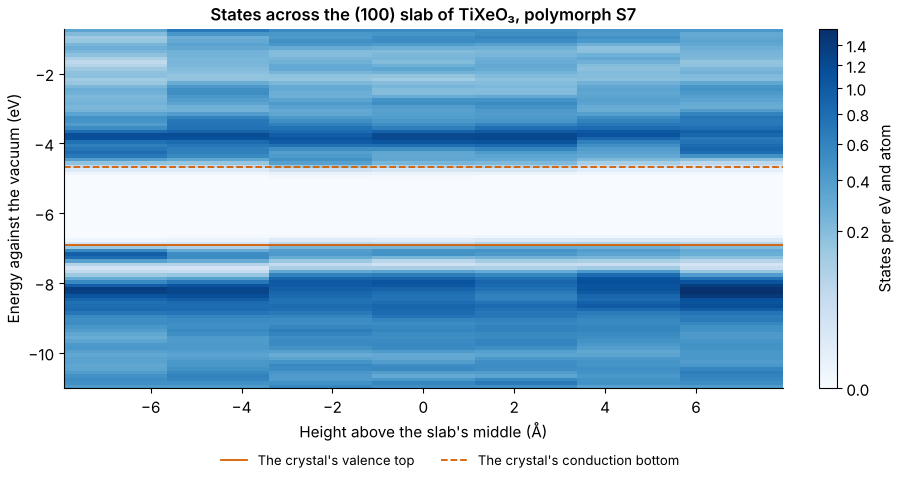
The density of states in slices across the (100) slab in r²SCAN+rVV10, counting only what lies within the atoms' spheres, with each atom shared between its two nearest slices. It comes from a 2×1×1 mesh with each level broadened by a Gaussian of 0.1 eV, so edges are blurred and a wide band can show false dips. The colour scale is stretched at its low end, so that faint states show.

These are the states per eV and atom near the edges, by slices of height in Å. Energies are in eV from the crystal's valence top.

| Energy | −7.9 to −5.6 | −5.6 to −3.4 | −3.4 to −1.1 | −1.1 to 1.1 | 1.1 to 3.4 | 3.4 to 5.6 | 5.6 to 7.9 |
| --- | --- | --- | --- | --- | --- | --- | --- |
| −2.45 | 0.394 | 0.547 | 0.653 | 0.583 | 0.611 | 0.584 | 0.471 |
| −2.25 | 0.522 | 0.515 | 0.510 | 0.521 | 0.569 | 0.541 | 0.577 |
| −2.05 | 0.541 | 0.596 | 0.594 | 0.739 | 0.702 | 0.610 | 0.656 |
| −1.85 | 0.837 | 0.822 | 0.791 | 0.859 | 0.759 | 0.838 | 0.989 |
| −1.65 | 0.770 | 0.825 | 0.758 | 0.805 | 0.750 | 0.925 | 1.087 |
| −1.45 | 1.077 | 1.161 | 0.838 | 0.747 | 0.607 | 0.869 | 1.421 |
| −1.25 | 1.356 | 1.267 | 0.936 | 0.905 | 0.773 | 1.085 | 1.511 |
| −1.05 | 0.559 | 0.715 | 1.026 | 1.094 | 0.872 | 1.140 | 1.098 |
| −0.85 | 0.136 | 0.157 | 0.616 | 0.653 | 0.568 | 0.828 | 0.406 |
| −0.65 | 0.024 | 0.021 | 0.105 | 0.105 | 0.095 | 0.129 | 0.040 |
| −0.45 | 0.364 | 0.285 | 0.141 | 0.072 | 0.119 | 0.108 | 0.078 |
| −0.25 | 0.941 | 0.524 | 0.413 | 0.476 | 0.422 | 0.350 | 0.282 |
| −0.05 | 0.142 | 0.094 | 0.228 | 0.232 | 0.284 | 0.271 | 0.203 |
| 0.15 | 0.001 | 0.002 | 0.008 | 0.007 | 0.012 | 0.013 | 0.012 |
| 0.35 | 0.000 | 0.000 | 0.000 | 0.000 | 0.000 | 0.000 | 0.000 |
| 0.55 | 0.000 | 0.000 | 0.000 | 0.000 | 0.000 | 0.000 | 0.000 |
| 0.75 | 0.000 | 0.000 | 0.000 | 0.000 | 0.000 | 0.000 | 0.000 |
| 0.95 | 0.000 | 0.000 | 0.000 | 0.000 | 0.000 | 0.000 | 0.000 |
| 1.15 | 0.000 | 0.000 | 0.000 | 0.000 | 0.000 | 0.000 | 0.000 |
| 1.35 | 0.000 | 0.000 | 0.000 | 0.000 | 0.000 | 0.000 | 0.000 |
| 1.55 | 0.000 | 0.000 | 0.000 | 0.000 | 0.000 | 0.000 | 0.000 |
| 1.75 | 0.000 | 0.000 | 0.000 | 0.000 | 0.000 | 0.000 | 0.000 |
| 1.95 | 0.000 | 0.000 | 0.000 | 0.000 | 0.000 | 0.000 | 0.000 |
| 2.15 | 0.010 | 0.009 | 0.029 | 0.017 | 0.017 | 0.007 | 0.004 |
| 2.35 | 0.171 | 0.156 | 0.368 | 0.239 | 0.214 | 0.115 | 0.064 |
| 2.55 | 0.696 | 0.545 | 0.419 | 0.316 | 0.344 | 0.315 | 0.479 |
| 2.75 | 0.701 | 0.640 | 0.501 | 0.510 | 0.592 | 0.401 | 0.881 |
| 2.95 | 0.760 | 0.824 | 0.998 | 1.056 | 1.087 | 0.632 | 0.740 |
| 3.15 | 1.174 | 1.182 | 0.975 | 1.222 | 1.240 | 1.111 | 0.864 |
| 3.35 | 0.516 | 0.755 | 0.747 | 0.635 | 0.777 | 0.814 | 0.778 |
| 3.55 | 0.467 | 0.708 | 0.508 | 0.434 | 0.452 | 0.616 | 0.685 |
| 3.75 | 0.354 | 0.400 | 0.334 | 0.383 | 0.406 | 0.382 | 0.601 |
| 3.95 | 0.222 | 0.265 | 0.360 | 0.398 | 0.471 | 0.291 | 0.289 |
| 4.15 | 0.240 | 0.395 | 0.347 | 0.475 | 0.475 | 0.376 | 0.352 |
| 4.35 | 0.261 | 0.516 | 0.276 | 0.195 | 0.208 | 0.334 | 0.420 |
| 4.55 | 0.226 | 0.426 | 0.303 | 0.240 | 0.219 | 0.322 | 0.455 |

## The alignment

| Face | Ionisation energy, r²SCAN+rVV10 (eV) | Electron affinity (eV) |
| --- | --- | --- |
| (100) | 6.92 | 4.68 |

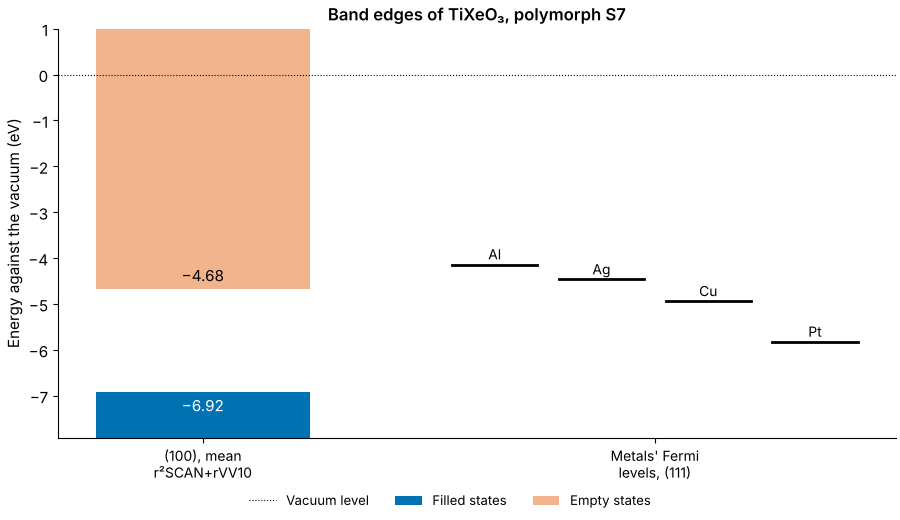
The band edges against the vacuum, face by face, beside the Fermi levels of metals as calculated in r²SCAN+rVV10. A mean is that of a slab's two unlike sides.

In r²SCAN+rVV10 the (100) slab has no state as much as 0.15 eV inside the crystal's gap, on its k-mesh.

By the Schottky–Mott rule a metal of work function Φ has a barrier of Φ less the affinity for electrons, and of the ionisation energy less Φ for holes. A negative barrier means that carriers spill in. Real interfaces have states of their own, which draw the barriers toward a common value. The metals' work functions come from (111) slabs, calculated in r²SCAN+rVV10 by the same method. For each, the Fermi level and the planar average were:

```
Al, 9 layers, 20×20×1 mesh

 E-fermi :   4.0038     XC(G=0):  -7.6679     alpha+bet : -9.9940

−14.64 8.146; −13.14 8.146; −11.64 8.032; −10.14 3.371; −8.64 −3.695; −7.14 −11.490; −5.64 3.044; −4.14 −6.661; −2.64 −9.401; −1.14 3.188; 0.36 −9.142; 1.86 −6.858; 3.36 3.047; 4.86 −11.383; 6.36 −4.547; 7.86 2.814; 9.36 −13.411; 10.86 7.278; 12.36 8.130; 13.86 8.147; 15.36 8.145
```

So Al has 8.146 − (4.004) = 4.14 eV.

```
Ag, 9 layers, 20×20×1 mesh

 E-fermi :   3.0705     XC(G=0):  -8.9833     alpha+bet : -6.3007

−15.12 7.538; −13.62 7.537; −12.12 7.489; −10.62 5.384; −9.12 −10.134; −7.62 −4.396; −6.12 2.654; −4.62 −13.264; −3.12 0.235; −1.62 −0.237; −0.12 −13.071; 1.38 2.918; 2.88 −5.026; 4.38 −9.917; 5.88 3.656; 7.38 −9.875; 8.88 −4.741; 10.38 3.585; 11.88 7.450; 13.38 7.536; 14.88 7.538
```

So Ag has 7.538 − (3.070) = 4.47 eV.

```
Cu, 10 layers, 22×22×1 mesh

 E-fermi :   1.7365     XC(G=0):  -9.4817     alpha+bet : -7.3724

−14.81 6.679; −13.31 6.674; −11.81 6.627; −10.31 4.255; −8.81 −5.879; −7.31 −8.695; −5.81 −1.137; −4.31 0.255; −2.81 −7.567; −1.31 −7.301; 0.19 0.661; 1.69 −1.623; 3.19 −9.003; 4.69 −5.147; 6.19 1.355; 7.69 −3.765; 9.19 −9.046; 10.69 5.743; 12.19 6.656; 13.69 6.675; 15.19 6.680
```

So Cu has 6.679 − (1.736) = 4.94 eV.

```
Pt, 9 layers, 20×20×1 mesh

 E-fermi :   4.3449     XC(G=0): -10.1580     alpha+bet : -9.2344

−14.69 10.172; −13.19 10.170; −11.69 10.127; −10.19 6.765; −8.69 −10.223; −7.19 −10.721; −5.69 3.965; −4.19 −12.144; −2.69 −10.215; −1.19 3.995; 0.31 −12.902; 1.81 −9.117; 3.31 3.831; 4.81 −13.684; 6.31 −8.427; 7.81 4.113; 9.31 −14.334; 10.81 9.616; 12.31 10.164; 13.81 10.171; 15.31 10.172
```

So Pt has 10.172 − (4.345) = 5.83 eV.

The barriers are those on (100), as the mean of its two sides, in r²SCAN+rVV10, whose ionisation energy is 6.92 eV and affinity 4.68 eV.

| Metal | Φ on (111) (eV) | Barrier for electrons (eV) | Barrier for holes (eV) |
| --- | --- | --- | --- |
| Al | 4.14 | −0.54 | 2.77 |
| Ag | 4.47 | −0.22 | 2.45 |
| Cu | 4.94 | 0.26 | 1.97 |
| Pt | 5.83 | 1.14 | 1.09 |

## Wall times

VASP, r²SCAN+rVV10: the crystal of 60 atoms on a 3×3×1 mesh took 37 minutes on a machine with 16 CPU cores.

## Result

On (100), the lowest of the faces that give band edges in DFT, the ionisation energy is 6.92 ± 0.10 eV and the electron affinity 4.68 ± 0.10 eV in r²SCAN+rVV10, with a gap of 2.23 eV. These are the means of its two unlike sides. The error in eV is 0.083 for the inner cores' scatter, 0.054 for the field inside, 0.011 for the last step of the relaxation and 0.000 for the mesh, which combine as √(0.083² + 0.054² + 0.011² + 0.000²) = 0.100, and leaves out the functional's own.

By the Schottky–Mott rule, which ignores the interface's own states, the barrier for electrons from Al is none, and that for holes from Pt is 1.09 eV. Water's redox levels weren't simulated, so nothing is claimed about splitting it.

## Limits

The faces are clean and in vacuum. Water, adsorbates or another termination add dipoles, which would move these levels. Spin–orbit coupling is left out, and would move an edge that lies on a heavy element. There is no hybrid correction, since its run on the slab didn't finish, so the gap is probably too narrow and the ionisation energy too small.
